# The vibrations of Si4SnPbO12

The nominal charges in Si4SnPbO12 are Si +4, Sn +4, Pb +4 and O -2. These are the harmonic vibrations of its low states, in a learned interatomic potential.

## S1, at 0.0 meV/atom

Harmonic phonons, in a supercell of 72 atoms: the mean frequency is 15.61 THz and the highest 28.93 THz.
At Γ, in THz: 0.00 0.00 0.00 4.43 4.44 5.81 5.81 5.82 7.56 7.59 7.59 8.17 9.66 9.66 10.83 11.21 11.23 11.23 13.90 13.90 14.17 14.17 14.59 14.82 15.13 15.94 16.41 16.41 17.11 17.11 17.84 17.84 18.53 18.54 18.65 18.65 19.12 19.12 20.44 20.44 20.48 20.48 20.77 21.37 21.89 23.01 23.39 24.62 24.62 24.99 25.15 25.30 25.30 28.93
At the few wave vectors tested for instability, no mode lies below 0.3i THz.
The zero-point energy is 96.8 meV/atom. The vibrational free energy is 83.0 meV/atom at 300 K and -64.7 at 900 K, with entropies of 1.37 and 4.03 k per atom.

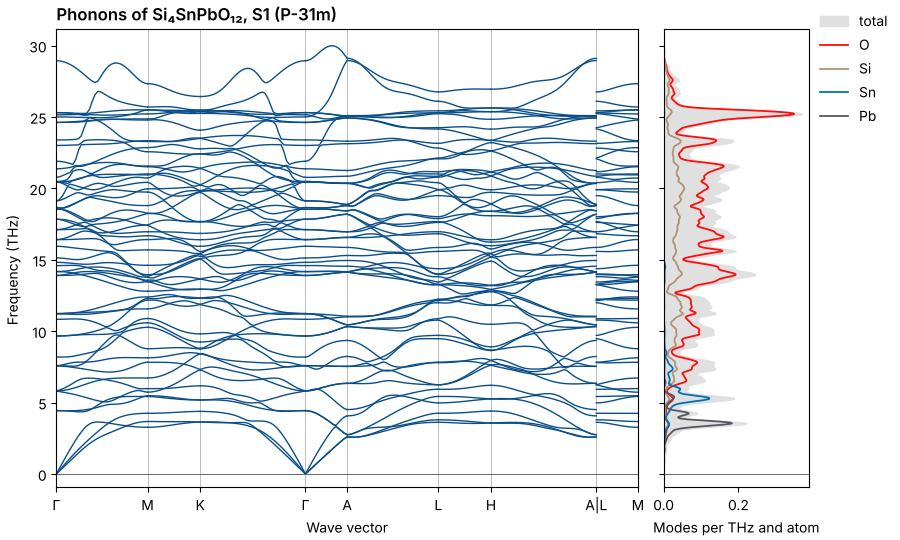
The phonon dispersion of S1, the lowest state, and its density of states by element, from finite displacements in a supercell of 576 atoms in the learned potential, with no splitting of longitudinal and transverse optical modes at Γ. No branch is imaginary. The top tenth of the frequency range, which ends near 29.8 THz, is 60% O and 39% Si by kinetic energy, and the lowest 15% of the modes are 35% Pb, 29% Sn and 23% O.

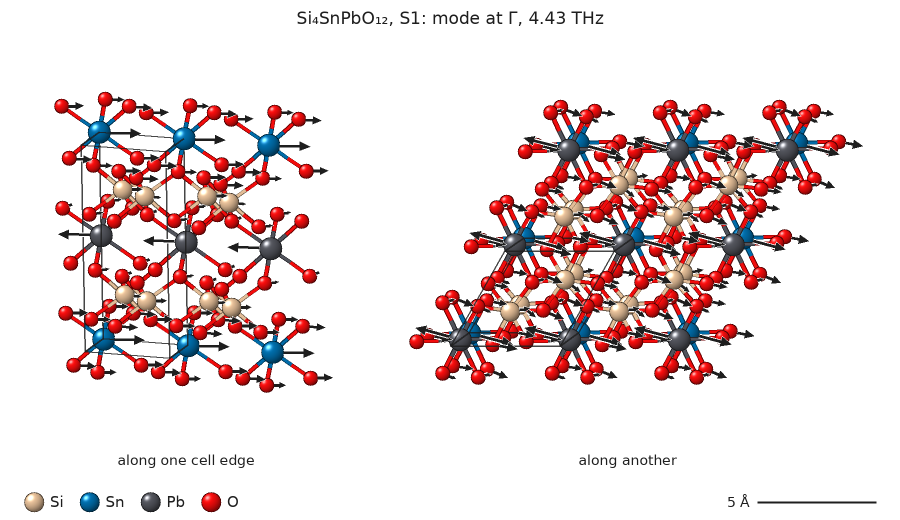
The lowest optical mode at Γ, in S1: 4.43 THz (148 cm⁻¹). By kinetic energy it is 59% Pb and 31% Sn. The arrows give the atoms' displacements, much enlarged and seen along two edges of the cell. Those under 15% of the largest are left out.

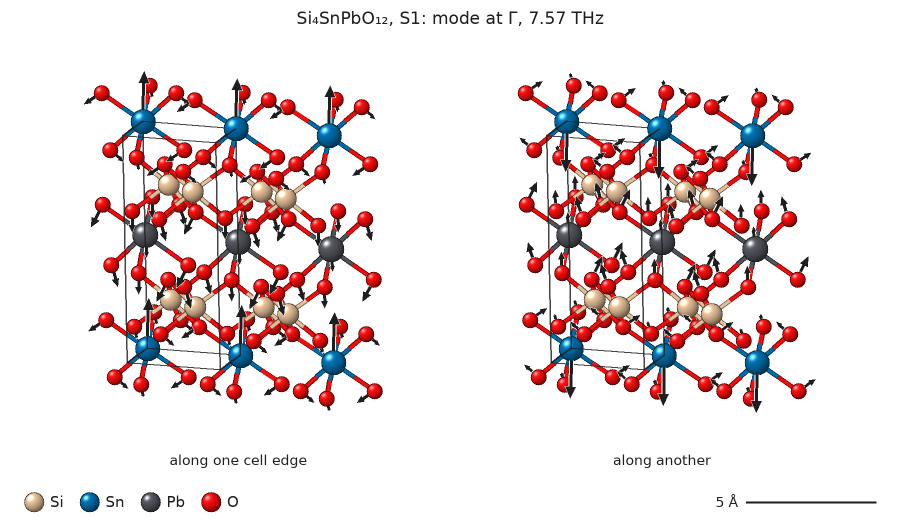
The mode at Γ in which Sn carries most of the motion, in S1: 7.57 THz (252 cm⁻¹). By kinetic energy it is 72% Sn and 18% O. The arrows give the atoms' displacements, much enlarged and seen along two edges of the cell. Those under 15% of the largest are left out.

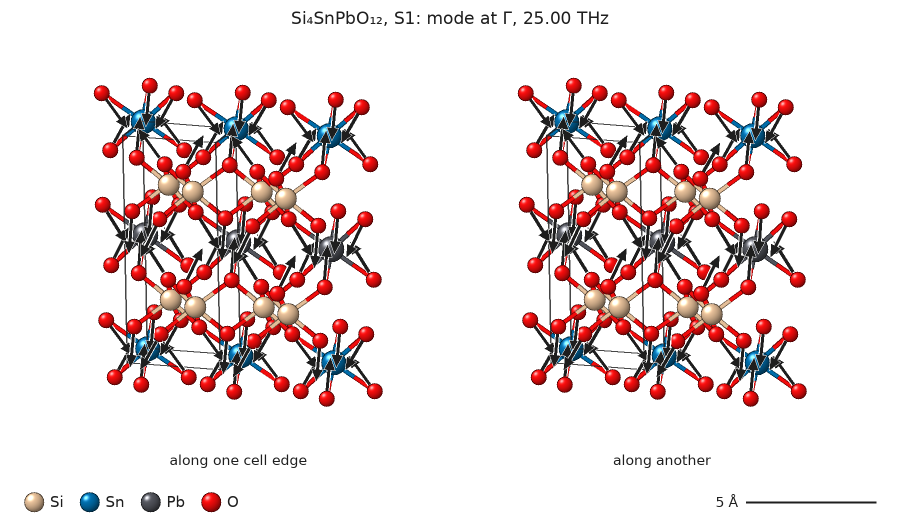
The mode at Γ in which O carries most of the motion, in S1: 25.00 THz (834 cm⁻¹). By kinetic energy it is 100% O. The arrows give the atoms' displacements, much enlarged and seen along two edges of the cell. Those under 15% of the largest are left out.

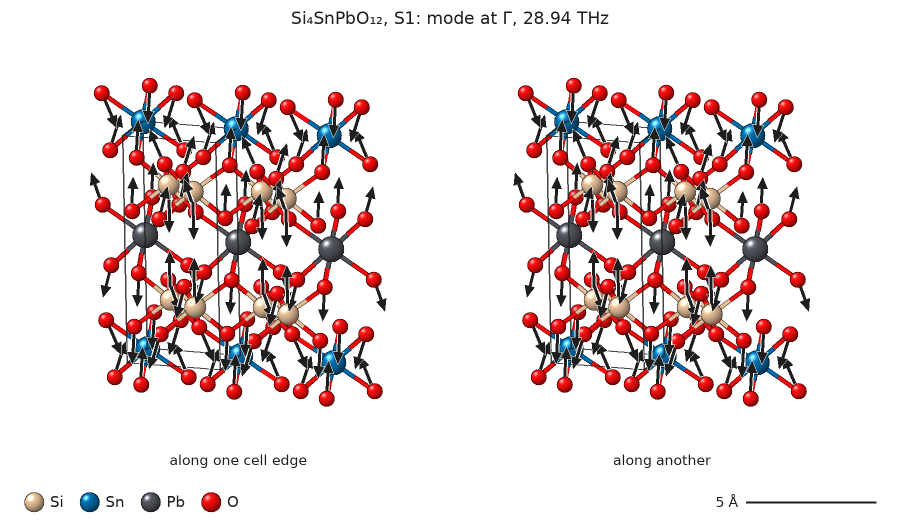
The highest mode at Γ, in S1: 28.94 THz (965 cm⁻¹). By kinetic energy it is 50% Si and 50% O. The arrows give the atoms' displacements, much enlarged and seen along two edges of the cell. Those under 15% of the largest are left out.

## S5, at +0.8 meV/atom

Harmonic phonons, in a supercell of 72 atoms: the mean frequency is 15.03 THz and the highest 35.09 THz.
At the few wave vectors tested for instability, no mode lies below 0.3i THz.
The zero-point energy is 93.3 meV/atom. The vibrational free energy is 72.1 meV/atom at 300 K and -100.8 at 900 K, with entropies of 1.84 and 4.52 k per atom.

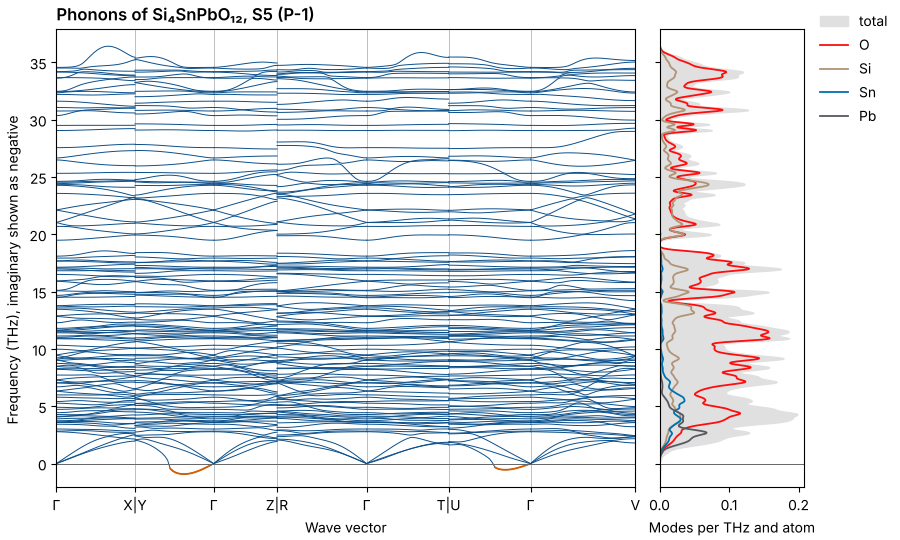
The phonon dispersion of S5, at +0.8 meV/atom, and its density of states by element, from finite displacements in a supercell of 1152 atoms in the learned potential, with no splitting of longitudinal and transverse optical modes at Γ. A branch dips to 0.92i THz, but only where it is interpolated: at the wave vectors that the supercell holds, none is imaginary. The top tenth of the frequency range, which ends near 36.5 THz, is 78% O and 22% Si by kinetic energy, and the lowest 15% of the modes are 43% O and 29% Pb.

## S34, at +6.2 meV/atom

Harmonic phonons, in a supercell of 72 atoms: the mean frequency is 15.01 THz and the highest 34.86 THz.
This small supercell only interpolates most wave vectors, so imaginary modes in it are weak evidence of instability. They came out at q = (0, 0, 0.5), 1.04i THz (its cell is too large to follow).
The zero-point energy is 93.1 meV/atom. The vibrational free energy is 71.3 meV/atom at 300 K and -103.2 at 900 K, with entropies of 1.87 and 4.55 k per atom.

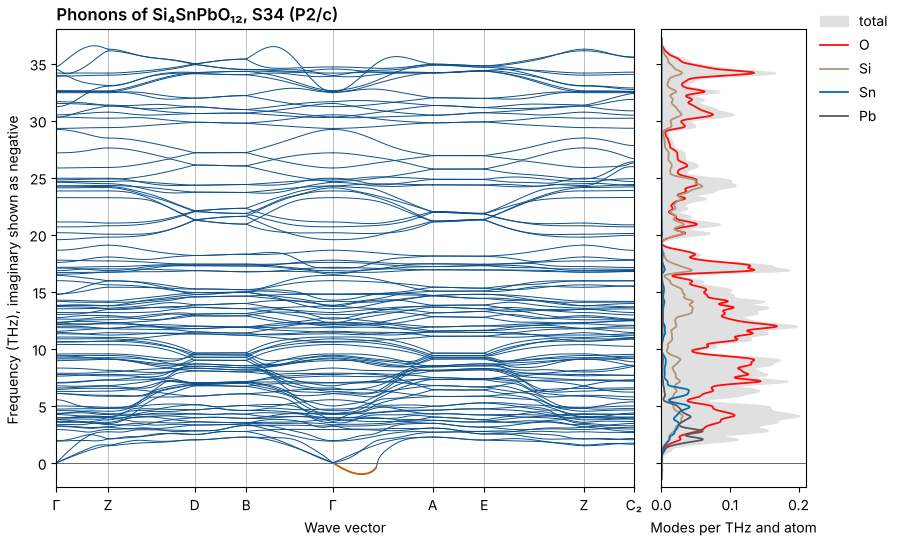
The phonon dispersion of S34, at +6.2 meV/atom, and its density of states by element, from finite displacements in a supercell of 576 atoms in the learned potential, with no splitting of longitudinal and transverse optical modes at Γ. A branch dips to 0.98i THz, but only where it is interpolated: at the wave vectors that the supercell holds, none is imaginary. The search's smaller supercell had given 1.04i THz at q = (0, 0, 0.5), which this one doesn't bear out. The top tenth of the frequency range, which ends near 36.5 THz, is 78% O and 21% Si by kinetic energy, and the lowest 15% of the modes are 43% O and 29% Pb.
